# Powder patterns and thermal motion: AcV9Sn2, polymorph S11

DFT here is VASP in r²SCAN+rVV10.

AcV9Sn2 is treated as an alloy, with no charges.

The potential here is PET-OMat (pet-omat-s v1.0.0), an open one that learned PBE and covers these elements. It has no spin–orbit coupling, and no bar covers that. Ac is given a mass of 227.03, and the heat and damage of radioactive decay are left out.

A powder pattern is how a laboratory would recognise the phase. The lines' places follow from the cell by Bragg's law, λ = 2d sin θ, and their strengths from the structure factor F = Σ f·exp(−2π² g·U·g)·exp(2πi g·r), summed over the atoms. Here g is the reciprocal vector of length 1/d, r an atom's place, U its tensor of mean square displacements, and f its scattering strength. For X-rays f starts at the atomic number and falls with sin θ/λ, and for neutrons it's a fixed length, which doesn't grow with the atomic number. Both come from standard tables for neutral, natural atoms. The wavelength is set to λ = 1.5406 Å (copper Kα₁) throughout.

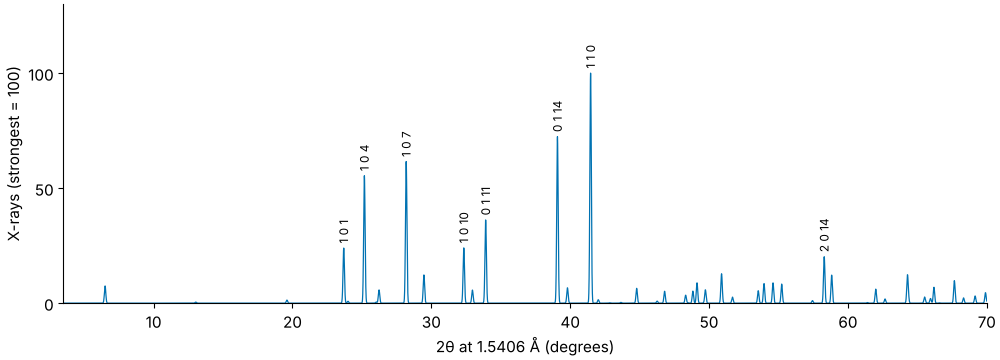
The calculated powder pattern of S11, for X-rays. Lines are given a full width of 0.12°, and some strong peaks are labelled, in the conventional cell of S11, by the reflection that adds the most at their top.

## Polymorph S11

DFT's static cell, in R-3m, has a = 4.361, b = 4.361 and c = 40.026 Å, with α = 90.0°, β = 90.0° and γ = 120.0°. The thermal strain comes from PET-OMat's phonons in twelve strained cells. To first order it is the elastic compliance times Σ E·γ/V, where E is a mode's energy with its zero-point part, γ its Grüneisen tensor and V the volume. At 300 K that gives −0.21%, −0.21% and 1.77% along a, b and c. The cell then has a = 4.352, b = 4.352 and c = 40.735 Å, with α = 90.0°, β = 90.0° and γ = 120.0°, which is 1.3% larger in volume. The fractional coordinates are left as DFT's.

### Thermal motion

An atom of mass m has U = Σ E·e·e*/(m·ω²), averaged over the mesh's wave vectors and summed over the branches, where E is a mode's energy with its zero-point part and e the atom's part of its eigenvector. These come from PET-OMat's harmonic phonons, on a mesh of 16×18×4. A finite mesh misses a little of the longest waves' motion. At 300 K the distinct sites have the following, in Å², with B = 8π²U for the mean.

| Element and Wyckoff letter | x | y | z | Least U | Middle | Greatest | Mean U | B |
| --- | --- | --- | --- | --- | --- | --- | --- | --- |
| V c | 0.6667 | 0.3333 | 0.6868 | 0.0053 | 0.0053 | 0.0061 | 0.0055 | 0.44 |
| V a | 0.3333 | 0.6667 | 0.6667 | 0.0055 | 0.0055 | 0.0072 | 0.0061 | 0.48 |
| V c | 0.3333 | 0.6667 | 0.7338 | 0.0063 | 0.0063 | 0.0084 | 0.0070 | 0.55 |
| V c | 0.0000 | 0.0000 | 0.7076 | 0.0055 | 0.0065 | 0.0065 | 0.0062 | 0.49 |
| V c | 0.6667 | 0.3333 | 0.9225 | 0.0067 | 0.0067 | 0.0084 | 0.0073 | 0.57 |
| Sn c | 0.3333 | 0.6667 | 0.8903 | 0.0056 | 0.0083 | 0.0083 | 0.0074 | 0.58 |
| Ac b | 0.6667 | 0.3333 | 0.8333 | 0.0075 | 0.0084 | 0.0084 | 0.0081 | 0.64 |

| T (K) | Mean U of V | Mean U of Sn | Mean U of Ac |
| --- | --- | --- | --- |
| 0 | 0.0019 | 0.0014 | 0.0011 |
| 100 | 0.0028 | 0.0027 | 0.0028 |
| 200 | 0.0045 | 0.0050 | 0.0054 |
| 300 | 0.0065 | 0.0074 | 0.0081 |
| 400 | 0.0085 | 0.0098 | 0.0107 |
| 600 | 0.0125 | 0.0146 | 0.0161 |
| 900 | 0.0187 | 0.0218 | 0.0241 |

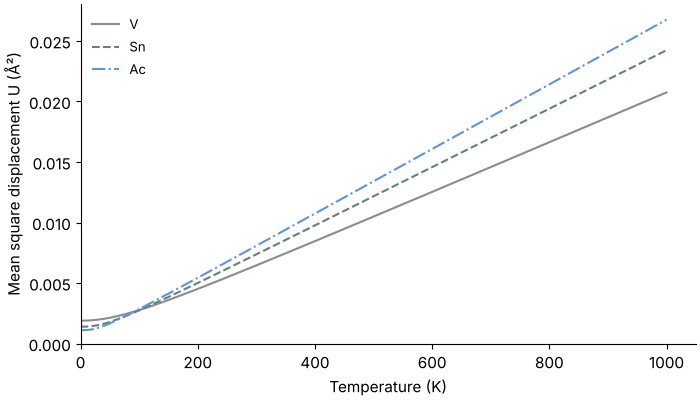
The harmonic mean square displacement along one direction in S11, averaged over directions and over each element's atoms. What remains at 0 K is zero-point motion.

### The strongest X-ray line, worked through

For 1 1 0, d = 2.1758 Å, so 2θ = 41.47° and sin θ/λ = 0.2298 per Å. Each element's sum is over its atoms in the calculated cell of 12, and holds their phases and thermal factors.

| Element | f (electrons) | Sum, real part | Imaginary part |
| --- | --- | --- | --- |
| V | 16.08 | 8.773 | 0.000 |
| Sn | 38.59 | 1.932 | 0.000 |
| Ac | 71.87 | 0.966 | 0.000 |

Adding f times each sum gives |F| = 285.0 electrons. The line's strength is |F|² times the number of equivalent reflections, 6, times the Lorentz and polarisation factor (1 + cos²2θ)/(sin²θ·cos θ) = 13.3.

### Lines

From 2θ = 3.1° to 70°, 41 distinct reflections reach 1% of the strongest for X-rays. Reflections that overlap are listed apart.

| h k l | d (Å) | 2θ (°) | Equivalents | X-ray F (electrons) | X-ray strength (strongest = 100) |
| --- | --- | --- | --- | --- | --- |
| 0 0 3 | 13.5782 | 6.50 | 2 | 19.8 | 7.5 |
| 0 0 9 | 4.5261 | 19.60 | 2 | 25.6 | 1.3 |
| 1 0 1 | 3.7526 | 23.69 | 6 | 76.2 | 23.9 |
| 1 0 4 | 3.5344 | 25.18 | 6 | 123.6 | 55.4 |
| 0 0 12 | 3.3946 | 26.23 | 2 | 72.1 | 5.8 |
| 1 0 7 | 3.1632 | 28.19 | 6 | 146.8 | 61.6 |
| 0 1 8 | 3.0292 | 29.46 | 6 | 68.7 | 12.3 |
| 1 0 10 | 2.7663 | 32.34 | 6 | 106.3 | 24.0 |
| 0 0 15 | 2.7156 | 32.96 | 2 | 91.5 | 5.7 |
| 0 1 11 | 2.6414 | 33.91 | 6 | 137.3 | 36.1 |
| 0 1 14 | 2.3031 | 39.08 | 6 | 226.9 | 72.3 |
| 0 0 18 | 2.2630 | 39.80 | 2 | 121.7 | 6.7 |
| 1 1 0 | 2.1758 | 41.47 | 6 | 285.0 | 100.0 |
| 1 1 3 | 2.1484 | 42.02 | 12 | 24.9 | 1.5 |
| 0 1 17 | 2.0221 | 44.79 | 6 | 78.8 | 6.4 |
| 0 0 21 | 1.9397 | 46.80 | 2 | 128.6 | 5.2 |
| 0 2 1 | 1.8823 | 48.31 | 6 | 63.1 | 3.5 |
| 1 0 19 | 1.8635 | 48.83 | 6 | 78.4 | 5.2 |
| 0 2 4 | 1.8529 | 49.13 | 6 | 102.6 | 8.8 |
| 1 1 12 | 1.8318 | 49.73 | 12 | 59.6 | 5.8 |
| 0 2 7 | 1.7927 | 50.90 | 6 | 121.8 | 11.5 |
| 0 1 20 | 1.7918 | 50.92 | 6 | 43.1 | 1.4 |
| 2 0 8 | 1.7672 | 51.68 | 6 | 59.4 | 2.6 |
| 0 2 10 | 1.7102 | 53.54 | 6 | 88.5 | 5.4 |
| 1 1 15 | 1.6980 | 53.96 | 12 | 78.5 | 8.4 |
| 2 0 11 | 1.6794 | 54.60 | 6 | 115.6 | 8.8 |
| 1 0 22 | 1.6618 | 55.23 | 6 | 113.5 | 8.3 |
| 0 1 23 | 1.6029 | 57.45 | 6 | 43.3 | 1.1 |
| 2 0 14 | 1.5816 | 58.29 | 6 | 188.3 | 20.2 |
| 1 1 18 | 1.5685 | 58.83 | 12 | 104.5 | 12.2 |
| 1 0 25 | 1.4956 | 62.00 | 6 | 110.8 | 6.1 |
| 2 0 17 | 1.4812 | 62.67 | 6 | 61.2 | 1.8 |
| 1 1 21 | 1.4479 | 64.28 | 12 | 109.8 | 11.1 |
| 0 1 26 | 1.4467 | 64.34 | 6 | 73.5 | 2.5 |
| 2 1 1 | 1.4236 | 65.52 | 12 | 55.2 | 2.7 |
| 0 2 19 | 1.4154 | 65.95 | 6 | 68.1 | 2.0 |
| 2 1 4 | 1.4107 | 66.19 | 12 | 89.6 | 6.9 |
| 2 1 7 | 1.3836 | 67.66 | 12 | 106.1 | 9.2 |
| 1 2 8 | 1.3718 | 68.33 | 12 | 53.2 | 2.3 |
| 1 0 28 | 1.3572 | 69.16 | 6 | 85.2 | 2.9 |
| 2 1 10 | 1.3446 | 69.90 | 12 | 77.0 | 4.6 |

## Limits

Texture, absorption, anomalous scattering and diffuse scattering are left out. As relaxed in the potential, S11 has only the symmetry P1 within the tolerance used, so tensors' entries that DFT's R-3m forbids, and small differences between its equal sites, shouldn't be trusted. This potential isn't exactly invariant under rotation, so that need not be a real distortion. No neutron scattering length is tabulated for Ac in pymatgen, so there is no neutron pattern. The thermal strain of S11 has less symmetry than DFT's R-3m, and is averaged over that group. The part left out reaches 0.07% in one direction, against 1.77% for the whole strain, and would split some lines if it were real.
